# Photoelasticity: RbMg2Tl4HgI10, polymorph F1

The nominal charges in RbMg2Tl4HgI10 are Rb +1, Mg +2, Tl +1, Hg +1 and I -1.

## Ordering F1-1 (P2)

It stands for 72% of the polymorph at 300 K. Its modes are its own, so what follows isn't averaged with other orderings.

The modes are from r²SCAN+rVV10, and the response to a field from r²SCAN, in our DFT code.

A strain changes the refractive indices. The photoelastic tensor p is the slope of the inverse of ε∞ against the strain.

The relaxed cell was strained in each of the six ways, in both senses, with the atoms held at their fractional places. The stress in GPa, positive in tension, and the forces in eV/Å are from r²SCAN+rVV10 on a mesh of 3×3×2 k-points. ε∞ is from r²SCAN on a mesh of 2×2×2. Shears are engineering strains, and tensors are listed as xx, yy, zz, yz, xz and xy. Our DFT code returned:

```
strain xx +1%
stress 0.4577 0.1421 0.1306 0.0000 -0.0073 0.0000
ε∞ 4.801769 4.709423 4.718122 0.000000 -0.096951 0.000000
Mg1 -0.05137 0.00457 -0.02866
Mg2 0.05739 0.00164 0.03147
Mg3 0.05137 0.00457 0.02866
Mg4 -0.05739 0.00164 -0.03147
Rb1 0.00000 0.00001 0.00000
Rb2 0.00000 0.00368 0.00000
I1 -0.01556 -0.01835 0.02171
I2 0.01113 0.00243 -0.01295
I3 0.00452 0.00169 0.01382
I4 0.00784 -0.01278 -0.00907
I5 -0.00402 -0.00111 -0.00391
I6 0.06935 -0.00135 -0.06048
I7 0.00402 -0.00111 0.00391
I8 -0.06935 -0.00135 0.06048
I9 -0.08084 -0.00809 -0.02462
I10 0.07409 0.00084 0.01977
I11 0.08084 -0.00809 0.02462
I12 -0.07409 0.00084 -0.01977
I13 -0.01113 0.00243 0.01295
I14 0.00698 0.01425 -0.00976
I15 -0.01105 0.01423 0.01023
I16 -0.00452 0.00169 -0.01382
I17 0.01556 -0.01835 -0.02171
I18 -0.00784 -0.01278 0.00907
I19 0.01105 0.01423 -0.01023
I20 -0.00698 0.01425 0.00976
Hg1 -0.02462 0.00026 0.02000
Hg2 0.02462 0.00026 -0.02000
Tl1 -0.00812 0.00185 -0.00352
Tl2 0.00505 -0.00395 -0.00053
Tl3 0.00812 0.00185 0.00352
Tl4 -0.00505 -0.00395 0.00053
Tl5 0.00000 0.00227 0.00000
Tl6 0.00000 -0.00852 0.00000
Tl7 0.00000 0.00920 0.00000
Tl8 0.00000 0.00112 0.00000

strain xx -1%
stress -0.5041 -0.1547 -0.1379 0.0000 0.0147 0.0000
ε∞ 4.879779 4.776633 4.761619 0.000000 -0.069899 0.000000
Mg1 0.05822 -0.00290 0.02979
Mg2 -0.06982 -0.00125 -0.04059
Mg3 -0.05822 -0.00290 -0.02979
Mg4 0.06982 -0.00125 0.04059
Rb1 0.00000 -0.00024 0.00000
Rb2 0.00000 -0.00118 0.00000
I1 0.01702 0.02030 -0.02423
I2 -0.01516 -0.00300 0.01547
I3 -0.00772 -0.00211 -0.01397
I4 -0.00436 0.01488 0.00844
I5 0.00567 0.00210 0.00392
I6 -0.07214 0.00374 0.06619
I7 -0.00567 0.00210 -0.00392
I8 0.07214 0.00374 -0.06619
I9 0.08985 0.00683 0.02615
I10 -0.08454 0.00094 -0.02314
I11 -0.08985 0.00683 -0.02615
I12 0.08454 0.00094 0.02314
I13 0.01516 -0.00300 -0.01547
I14 -0.00610 -0.01764 0.00872
I15 0.01222 -0.01534 -0.01151
I16 0.00772 -0.00211 0.01397
I17 -0.01702 0.02030 0.02423
I18 0.00436 0.01488 -0.00844
I19 -0.01222 -0.01534 0.01151
I20 0.00610 -0.01764 -0.00872
Hg1 0.02204 0.00126 -0.02018
Hg2 -0.02204 0.00126 0.02018
Tl1 0.01002 -0.00482 0.00566
Tl2 -0.00958 0.00058 -0.00339
Tl3 -0.01002 -0.00482 -0.00566
Tl4 0.00958 0.00058 0.00339
Tl5 0.00000 -0.00252 0.00000
Tl6 0.00000 0.00351 0.00000
Tl7 0.00000 -0.00727 0.00000
Tl8 0.00000 0.00057 0.00000

strain yy +1%
stress 0.1418 0.3643 0.1206 0.0000 -0.0411 0.0000
ε∞ 4.801540 4.682809 4.703128 0.000000 -0.079907 0.000000
Mg1 0.05328 -0.00159 -0.04623
Mg2 -0.05443 0.00366 0.03600
Mg3 -0.05328 -0.00159 0.04623
Mg4 0.05443 0.00366 -0.03600
Rb1 0.00000 -0.00269 0.00000
Rb2 0.00000 -0.00163 0.00000
I1 -0.03336 -0.08066 0.02598
I2 -0.00093 -0.00113 0.00538
I3 0.00123 0.00825 -0.00755
I4 0.02150 -0.06906 -0.01753
I5 0.00019 -0.00263 -0.00294
I6 0.01352 -0.00209 -0.01300
I7 -0.00019 -0.00263 0.00294
I8 -0.01352 -0.00209 0.01300
I9 0.00698 -0.00631 0.00422
I10 -0.00718 0.00660 0.00324
I11 -0.00698 -0.00631 -0.00422
I12 0.00718 0.00660 -0.00324
I13 0.00093 -0.00113 -0.00538
I14 0.02421 0.07805 -0.01859
I15 -0.02462 0.06322 0.01887
I16 -0.00123 0.00825 0.00755
I17 0.03336 -0.08066 -0.02598
I18 -0.02150 -0.06906 0.01753
I19 0.02462 0.06322 -0.01887
I20 -0.02421 0.07805 0.01859
Hg1 0.01125 0.00217 -0.00803
Hg2 -0.01125 0.00217 0.00803
Tl1 -0.00582 0.01587 -0.01002
Tl2 0.00557 -0.01551 0.00554
Tl3 0.00582 0.01587 0.01002
Tl4 -0.00557 -0.01551 -0.00554
Tl5 0.00000 0.00304 0.00000
Tl6 0.00000 -0.01348 0.00000
Tl7 0.00000 0.00672 0.00000
Tl8 0.00000 0.01036 0.00000

strain yy -1%
stress -0.1551 -0.3982 -0.1272 0.0000 0.0545 0.0000
ε∞ 4.879221 4.804629 4.776706 0.000000 -0.087068 0.000000
Mg1 -0.06156 0.00383 0.04865
Mg2 0.05693 -0.00324 -0.04504
Mg3 0.06156 0.00383 -0.04865
Mg4 -0.05693 -0.00324 0.04504
Rb1 0.00000 0.00317 0.00000
Rb2 0.00000 0.00392 0.00000
I1 0.03717 0.08675 -0.02948
I2 -0.00250 0.00164 -0.00350
I3 -0.00317 -0.00976 0.00854
I4 -0.02054 0.07479 0.01814
I5 0.00133 0.00390 0.00311
I6 -0.01197 0.00432 0.01352
I7 -0.00133 0.00390 -0.00311
I8 0.01197 0.00432 -0.01352
I9 -0.00606 0.00580 -0.00643
I10 0.00435 -0.00532 -0.00432
I11 0.00606 0.00580 0.00643
I12 -0.00435 -0.00532 0.00432
I13 0.00250 0.00164 0.00350
I14 -0.02624 -0.08540 0.01891
I15 0.02855 -0.06744 -0.02106
I16 0.00317 -0.00976 -0.00854
I17 -0.03717 0.08675 0.02948
I18 0.02054 0.07479 -0.01814
I19 -0.02855 -0.06744 0.02106
I20 0.02624 -0.08540 -0.01891
Hg1 -0.01552 -0.00104 0.01057
Hg2 0.01552 -0.00104 -0.01057
Tl1 0.00744 -0.01988 0.01308
Tl2 -0.01002 0.01281 -0.01029
Tl3 -0.00744 -0.01988 -0.01308
Tl4 0.01002 0.01281 0.01029
Tl5 0.00000 -0.00375 0.00000
Tl6 0.00000 0.00921 0.00000
Tl7 0.00000 -0.00566 0.00000
Tl8 0.00000 -0.01042 0.00000

strain zz +1%
stress 0.1292 0.1184 0.4367 0.0000 -0.0335 0.0000
ε∞ 4.815789 4.708502 4.687956 0.000000 -0.089806 0.000000
Mg1 0.00004 0.00163 0.06167
Mg2 -0.00584 -0.00001 -0.08154
Mg3 -0.00004 0.00163 -0.06167
Mg4 0.00584 -0.00001 0.08154
Rb1 0.00000 -0.00152 0.00000
Rb2 0.00000 -0.00364 0.00000
I1 -0.00837 -0.01486 0.00929
I2 -0.01006 0.00243 -0.09355
I3 0.00785 0.00812 0.08948
I4 0.00531 -0.00776 -0.00010
I5 -0.00170 0.00365 -0.00352
I6 0.03983 -0.00588 -0.04992
I7 0.00170 0.00365 0.00352
I8 -0.03983 -0.00588 0.04992
I9 -0.02149 0.00334 -0.00677
I10 0.02084 0.00564 0.01225
I11 0.02149 0.00334 0.00677
I12 -0.02084 0.00564 -0.01225
I13 0.01006 0.00243 0.09355
I14 0.00555 0.00751 -0.00069
I15 -0.01041 0.00187 0.00186
I16 -0.00785 0.00812 -0.08948
I17 0.00837 -0.01486 -0.00929
I18 -0.00531 -0.00776 0.00010
I19 0.01041 0.00187 -0.00186
I20 -0.00555 0.00751 0.00069
Hg1 -0.02266 0.00186 0.02222
Hg2 0.02266 0.00186 -0.02222
Tl1 0.00019 0.00482 -0.01112
Tl2 0.00027 -0.00526 0.00165
Tl3 -0.00019 0.00482 0.01112
Tl4 -0.00027 -0.00526 -0.00165
Tl5 0.00000 0.00124 0.00000
Tl6 0.00000 -0.01503 0.00000
Tl7 0.00000 0.00957 0.00000
Tl8 0.00000 -0.00481 0.00000

strain zz -1%
stress -0.1392 -0.1294 -0.4790 0.0000 0.0450 0.0000
ε∞ 4.864710 4.777324 4.792710 0.000000 -0.077071 0.000000
Mg1 -0.00306 0.00079 -0.07504
Mg2 0.00363 0.00081 0.08867
Mg3 0.00306 0.00079 0.07504
Mg4 -0.00363 0.00081 -0.08867
Rb1 0.00000 0.00272 0.00000
Rb2 0.00000 0.00519 0.00000
I1 0.00954 0.01665 -0.01018
I2 0.00767 -0.00258 0.10493
I3 -0.01033 -0.00940 -0.09842
I4 -0.00238 0.00963 -0.00124
I5 0.00340 -0.00317 0.00359
I6 -0.03884 0.00859 0.05129
I7 -0.00340 -0.00317 -0.00359
I8 0.03884 0.00859 -0.05129
I9 0.02374 -0.00621 0.00589
I10 -0.02463 -0.00446 -0.01444
I11 -0.02374 -0.00621 -0.00589
I12 0.02463 -0.00446 0.01444
I13 -0.00767 -0.00258 -0.10493
I14 -0.00539 -0.01046 -0.00125
I15 0.01299 -0.00181 -0.00294
I16 0.01033 -0.00940 0.09842
I17 -0.00954 0.01665 0.01018
I18 0.00238 0.00963 0.00124
I19 -0.01299 -0.00181 0.00294
I20 0.00539 -0.01046 0.00125
Hg1 0.02095 -0.00010 -0.02118
Hg2 -0.02095 -0.00010 0.02118
Tl1 0.00022 -0.00778 0.01446
Tl2 -0.00367 0.00179 -0.00619
Tl3 -0.00022 -0.00778 -0.01446
Tl4 0.00367 0.00179 0.00619
Tl5 0.00000 -0.00246 0.00000
Tl6 0.00000 0.01100 0.00000
Tl7 0.00000 -0.00786 0.00000
Tl8 0.00000 0.00683 0.00000

strain yz +2%
stress -0.0052 -0.0127 -0.0075 0.2266 0.0063 -0.0776
ε∞ 4.840227 4.740452 4.737196 -0.022748 -0.083615 0.001842
Mg1 -0.01226 -0.08030 0.00054
Mg2 0.00313 0.06924 -0.00218
Mg3 -0.00412 0.08077 -0.00155
Mg4 0.00072 -0.06909 0.00650
Rb1 -0.00033 -0.00078 -0.00852
Rb2 0.00138 0.00279 -0.00272
I1 0.03820 0.05794 -0.02975
I2 0.00141 0.00434 0.00650
I3 0.00232 -0.01395 0.01237
I4 0.02311 -0.03162 -0.01787
I5 0.00156 -0.00106 0.00425
I6 -0.00860 -0.01019 -0.01121
I7 0.00023 0.00213 0.00377
I8 -0.01215 0.01437 -0.01151
I9 -0.00683 0.01147 0.01181
I10 -0.00616 0.00505 0.00664
I11 -0.00784 -0.01447 0.01248
I12 -0.00397 -0.00384 0.01020
I13 0.00397 -0.00384 0.00692
I14 -0.02451 -0.03443 0.01476
I15 -0.02135 0.03216 0.00377
I16 0.00513 0.01291 0.00984
I17 0.03368 -0.05139 -0.02698
I18 0.02207 0.03577 -0.01681
I19 -0.02522 -0.03434 0.00490
I20 -0.02286 0.02882 0.01609
Hg1 0.00145 -0.00308 -0.00059
Hg2 0.00524 0.00322 -0.00289
Tl1 0.00324 -0.01299 0.00828
Tl2 -0.00453 0.01044 -0.00108
Tl3 0.00173 0.00885 0.00926
Tl4 0.00029 -0.01382 -0.00068
Tl5 0.00440 0.00083 0.00697
Tl6 0.00407 -0.00127 -0.01295
Tl7 0.00127 -0.00060 0.00524
Tl8 0.00212 -0.00005 -0.01380

strain yz -2%
stress -0.0052 -0.0127 -0.0075 -0.2266 0.0063 0.0776
ε∞ 4.840227 4.740452 4.737196 0.022748 -0.083615 -0.001842
Mg1 0.00412 0.08077 0.00155
Mg2 -0.00072 -0.06909 -0.00650
Mg3 0.01226 -0.08030 -0.00054
Mg4 -0.00313 0.06924 0.00218
Rb1 0.00032 -0.00078 0.00852
Rb2 -0.00138 0.00279 0.00272
I1 -0.03368 -0.05139 0.02698
I2 -0.00396 -0.00384 -0.00692
I3 -0.00513 0.01291 -0.00984
I4 -0.02207 0.03577 0.01681
I5 -0.00023 0.00213 -0.00377
I6 0.01215 0.01437 0.01151
I7 -0.00156 -0.00106 -0.00425
I8 0.00860 -0.01019 0.01120
I9 0.00784 -0.01447 -0.01248
I10 0.00397 -0.00384 -0.01020
I11 0.00683 0.01147 -0.01181
I12 0.00616 0.00505 -0.00664
I13 -0.00141 0.00434 -0.00650
I14 0.02286 0.02882 -0.01609
I15 0.02522 -0.03434 -0.00490
I16 -0.00232 -0.01396 -0.01237
I17 -0.03820 0.05794 0.02975
I18 -0.02311 -0.03162 0.01787
I19 0.02135 0.03216 -0.00377
I20 0.02451 -0.03443 -0.01476
Hg1 -0.00524 0.00322 0.00289
Hg2 -0.00145 -0.00308 0.00059
Tl1 -0.00173 0.00885 -0.00926
Tl2 -0.00029 -0.01382 0.00068
Tl3 -0.00324 -0.01299 -0.00828
Tl4 0.00453 0.01044 0.00108
Tl5 -0.00440 0.00083 -0.00697
Tl6 -0.00407 -0.00127 0.01295
Tl7 -0.00127 -0.00060 -0.00524
Tl8 -0.00212 -0.00005 0.01380

strain xz +2%
stress -0.0344 -0.1011 -0.0847 0.0000 0.2362 0.0000
ε∞ 4.803731 4.739996 4.721162 0.000000 -0.078799 0.000000
Mg1 -0.06779 -0.00423 0.02026
Mg2 0.08644 0.00351 -0.02340
Mg3 0.06779 -0.00423 -0.02026
Mg4 -0.08644 0.00351 0.02340
Rb1 0.00000 -0.00037 0.00000
Rb2 0.00000 0.00188 0.00000
I1 0.03896 0.03405 -0.02761
I2 -0.02095 -0.00044 -0.01885
I3 0.02618 -0.00079 0.02489
I4 -0.02350 0.02489 0.01490
I5 -0.00677 0.00273 -0.00751
I6 -0.11550 -0.00586 0.07205
I7 0.00677 0.00273 0.00751
I8 0.11550 -0.00586 -0.07205
I9 -0.05730 -0.00455 -0.04335
I10 0.04107 -0.00007 0.03718
I11 0.05730 -0.00455 0.04335
I12 -0.04107 -0.00007 -0.03718
I13 0.02095 -0.00044 0.01885
I14 -0.02494 -0.02697 0.01953
I15 0.03482 -0.02341 -0.02186
I16 -0.02618 -0.00079 -0.02489
I17 -0.03896 0.03405 0.02761
I18 0.02350 0.02489 -0.01490
I19 -0.03482 -0.02341 0.02186
I20 0.02494 -0.02697 -0.01953
Hg1 0.06918 0.00259 -0.06109
Hg2 -0.06918 0.00259 0.06109
Tl1 -0.00519 0.00554 0.00079
Tl2 -0.00151 -0.00655 -0.00205
Tl3 0.00519 0.00554 -0.00079
Tl4 0.00151 -0.00655 0.00205
Tl5 0.00000 0.00254 0.00000
Tl6 0.00000 -0.00384 0.00000
Tl7 0.00000 -0.00136 0.00000
Tl8 0.00000 0.00030 0.00000

strain xz -2%
stress 0.0100 0.0896 0.0718 0.0000 -0.2213 0.0000
ε∞ 4.879084 4.746696 4.760588 0.000000 -0.088300 0.000000
Mg1 0.06472 0.00512 -0.02053
Mg2 -0.08956 -0.00268 0.01661
Mg3 -0.06472 0.00512 0.02053
Mg4 0.08956 -0.00268 -0.01661
Rb1 0.00000 0.00019 0.00000
Rb2 0.00000 0.00102 0.00000
I1 -0.03602 -0.03125 0.02491
I2 0.01931 0.00073 0.02055
I3 -0.03043 0.00047 -0.02491
I4 0.02484 -0.02301 -0.01563
I5 0.00898 -0.00244 0.00816
I6 0.10216 0.00949 -0.05918
I7 -0.00898 -0.00244 -0.00816
I8 -0.10216 0.00949 0.05918
I9 0.06049 0.00259 0.04283
I10 -0.04516 0.00165 -0.03953
I11 -0.06049 0.00259 -0.04283
I12 0.04516 0.00165 0.03953
I13 -0.01931 0.00073 -0.02055
I14 0.02373 0.02378 -0.02033
I15 -0.03123 0.02248 0.02043
I16 0.03043 0.00047 0.02491
I17 0.03602 -0.03125 -0.02491
I18 -0.02484 -0.02301 0.01563
I19 0.03123 0.02248 -0.02043
I20 -0.02373 0.02378 0.02033
Hg1 -0.06529 -0.00119 0.05665
Hg2 0.06529 -0.00119 -0.05665
Tl1 0.00545 -0.00900 -0.00050
Tl2 -0.00172 0.00342 -0.00011
Tl3 -0.00545 -0.00900 0.00050
Tl4 0.00172 0.00342 0.00011
Tl5 0.00000 -0.00270 0.00000
Tl6 0.00000 0.00387 0.00000
Tl7 0.00000 -0.00127 0.00000
Tl8 0.00000 -0.00142 0.00000

strain xy +2%
stress -0.0116 -0.0151 -0.0031 -0.0776 0.0062 0.2667
ε∞ 4.837579 4.739721 4.739016 0.002652 -0.083421 -0.024574
Mg1 -0.00205 0.09485 -0.00742
Mg2 0.00238 -0.09745 -0.00593
Mg3 0.00811 -0.09287 -0.01180
Mg4 -0.00355 0.09975 0.00550
Rb1 0.00593 0.00126 0.00268
Rb2 0.00012 -0.00052 -0.00182
I1 -0.03345 -0.06057 0.03373
I2 0.00554 0.00169 0.00384
I3 -0.00269 -0.00202 0.00311
I4 -0.02346 0.03986 0.02318
I5 -0.00204 -0.00117 0.00041
I6 -0.00220 0.00390 -0.00702
I7 -0.00305 0.00207 0.00022
I8 -0.00640 -0.00202 -0.00661
I9 -0.00342 0.01064 -0.00674
I10 0.00159 -0.00378 -0.00265
I11 -0.00223 -0.01213 -0.00526
I12 0.00210 0.00531 -0.00150
I13 0.00814 -0.00200 0.00199
I14 0.03049 0.04089 -0.02280
I15 0.03289 -0.05047 -0.02358
I16 0.00235 0.00207 0.00236
I17 -0.03840 0.06813 0.03953
I18 -0.02486 -0.03429 0.02161
I19 0.02803 0.04435 -0.01968
I20 0.03213 -0.04858 -0.02437
Hg1 -0.00143 0.00393 0.00300
Hg2 0.00239 -0.00138 0.00089
Tl1 0.00013 -0.00946 0.00525
Tl2 -0.00598 0.00750 -0.00253
Tl3 0.00327 0.00638 0.00357
Tl4 -0.00610 -0.01026 0.00069
Tl5 -0.00083 -0.00163 -0.00196
Tl6 -0.00573 -0.00087 0.00239
Tl7 0.00838 -0.00084 -0.00223
Tl8 -0.00609 -0.00024 -0.00008

strain xy -2%
stress -0.0116 -0.0151 -0.0031 0.0776 0.0062 -0.2667
ε∞ 4.837579 4.739721 4.739016 -0.002652 -0.083421 0.024574
Mg1 -0.00811 -0.09287 0.01180
Mg2 0.00355 0.09975 -0.00550
Mg3 0.00205 0.09485 0.00742
Mg4 -0.00238 -0.09745 0.00593
Rb1 -0.00593 0.00126 -0.00268
Rb2 -0.00012 -0.00052 0.00182
I1 0.03840 0.06813 -0.03953
I2 -0.00814 -0.00200 -0.00199
I3 -0.00235 0.00207 -0.00236
I4 0.02486 -0.03429 -0.02161
I5 0.00305 0.00207 -0.00022
I6 0.00640 -0.00202 0.00661
I7 0.00204 -0.00117 -0.00041
I8 0.00220 0.00390 0.00702
I9 0.00223 -0.01213 0.00526
I10 -0.00210 0.00532 0.00150
I11 0.00342 0.01064 0.00674
I12 -0.00159 -0.00378 0.00265
I13 -0.00554 0.00169 -0.00385
I14 -0.03213 -0.04858 0.02437
I15 -0.02803 0.04435 0.01968
I16 0.00269 -0.00202 -0.00311
I17 0.03345 -0.06057 -0.03373
I18 0.02346 0.03986 -0.02318
I19 -0.03289 -0.05047 0.02358
I20 -0.03049 0.04089 0.02280
Hg1 -0.00239 -0.00138 -0.00089
Hg2 0.00143 0.00393 -0.00300
Tl1 -0.00327 0.00638 -0.00357
Tl2 0.00610 -0.01026 -0.00069
Tl3 -0.00013 -0.00946 -0.00525
Tl4 0.00598 0.00750 0.00253
Tl5 0.00083 -0.00163 0.00196
Tl6 0.00573 -0.00087 -0.00239
Tl7 -0.00838 -0.00084 0.00223
Tl8 0.00609 -0.00024 0.00008
```

For the strain xx, ε∞ xx has the slope (4.801769 − 4.879779)/0.02 = -3.9005. The slope of the inverse is −ε∞⁻¹ (slope) ε∞⁻¹. Here and for the indices, ε∞ is the unstrained one of the permittivity's run, from a mesh of 2×2×2, whose xx, yy, zz, yz, xz and xy are 4.9173, 4.7601, 4.8097, 0.0000, -0.0971, 0.0000. With the light's pairs xx, yy, zz, yz, xz and xy as rows and the strains as columns, and averaged over the symmetry, p with the atoms held is:

```
 0.164   0.160   0.102   0.000   0.078   0.000
 0.148   0.269   0.152   0.000   0.007   0.000
 0.096   0.159   0.228   0.000   0.042   0.000
 0.000   0.000   0.000   0.050   0.000  -0.005
 0.062  -0.009   0.033   0.000  -0.008   0.000
 0.000   0.000   0.000  -0.003   0.000   0.052
```

The strain's forces shift the atoms by the inverse of the force constants times those forces, and the Raman tensors turn the shifts into a further change of ε∞, 4π/V times their product. That adds:

```
 0.101   0.046   0.073   0.000  -0.046   0.000
 0.057   0.051   0.052   0.000  -0.025   0.000
 0.096   0.052   0.086   0.000  -0.033   0.000
 0.000   0.000   0.000  -0.020   0.000  -0.011
-0.023  -0.001  -0.017   0.000   0.015   0.000
 0.000   0.000   0.000  -0.016   0.000  -0.009
```

So the whole tensor is:

```
 0.265   0.207   0.175   0.000   0.031   0.000
 0.205   0.320   0.204   0.000  -0.017   0.000
 0.192   0.211   0.314   0.000   0.009   0.000
 0.000   0.000   0.000   0.030   0.000  -0.016
 0.039  -0.010   0.016   0.000   0.008   0.000
 0.000   0.000   0.000  -0.019   0.000   0.043
```

The strain yy was repeated from a mesh of 3×3×2, which returned these values of ε∞ for its two senses:

```
4.867200 4.683496 4.764049 0.000000 -0.089670 0.000000
4.946897 4.805371 4.839289 0.000000 -0.097425 0.000000
```

Its largest entry is p₂₂ = 0.320. The entries with the atoms held miss the crystal's symmetry by up to 0.0000, the tests of the frequencies move the ions' part by up to 0.0002, and the Raman tensors' error by up to 0.0039. That repeat moves its column by up to 0.0041. In quadrature, and rounded up, that is ±0.006. The cutoff and the size of the strains weren't tested.

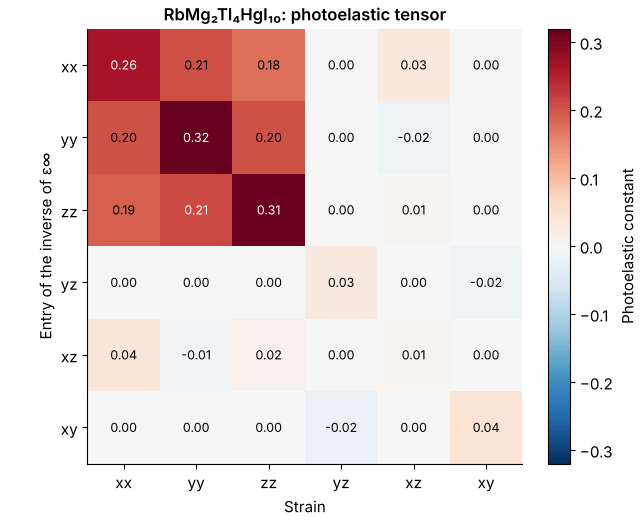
The photoelastic constants of ordering F1-1 (P2), with the atoms free: the change of each entry of the inverse of ε∞ for each strain.

The same stresses and forces give the elastic constants in GPa, with the atoms free:

```
33.2  11.2   8.3   0.0   0.6   0.0
11.2  23.5  10.5   0.0  -1.7   0.0
 8.3  10.5  31.4   0.0  -2.6   0.0
 0.0   0.0   0.0   8.1   0.0  -2.1
 0.6  -1.7  -2.6   0.0   5.5   0.0
 0.0   0.0   0.0  -2.1   0.0  10.0
```

Their inverse gives the strains for a pressure of 1 GPa as -1.5659, -2.7370, -1.9902, 0.0000, -1.5860, 0.0000%. Through p, ε∞ then changes by 0.33279, 0.35676 and 0.35040 along x, y and z, and over 2n that is 0.07504, 0.08176 and 0.07989 in the index for each GPa.

Sound bends light in proportion to n⁶p²/ρv³. The density ρ is 5799 kg/m³, and the speed v of a compression along each axis, taken as √(C/ρ) with that axis's own constant, is 2392, 2011 and 2327 m/s. With the light's polarisation as rows and the sound's direction as columns, the figures in 10⁻¹⁵ s³/kg are:

```
105.09  107.67   50.01
 57.08  233.98   61.30
 51.80  104.92  149.87
```

That leaves out the coupling to shear waves along an axis of low symmetry.

The error bars are numerical, and rounded up. They leave out the functional's own error, which is usually the larger, and all effects of temperature.

```
Our DFT code, r²SCAN+rVV10, the stress and forces of a strained cell: 36 atoms (P2 at rest), 3×3×2 k-points, 500 eV, 18 s (median of 12 runs) on one NVIDIA GB200 GPU
Our DFT code, r²SCAN, ε∞ of a strained cell: 36 atoms (P2 at rest), 2×2×2 k-points, 500 eV, 62 s (median of 12 runs) on one NVIDIA GB200 GPU
Our DFT code, r²SCAN, ε∞ of a strained cell, from a finer mesh: 36 atoms (P2 at rest), 3×3×2 k-points, 500 eV, 86 s (median of 2 runs) on one NVIDIA GB200 GPU
```
